# The vibrations of Pd2SCl6

The nominal charges in Pd2SCl6 are Pd +4, S -2 and Cl -1. These are the harmonic vibrations of its low states, in a learned interatomic potential.

## S1, at 0.0 meV/atom

Harmonic phonons, in a supercell of 36 atoms: the mean frequency is 6.11 THz and the highest 15.68 THz.
At Γ, in THz: 0.00 0.00 0.00 1.16 1.24 1.33 1.40 1.69 2.00 2.21 2.30 2.58 2.70 2.71 2.96 3.13 3.17 3.47 3.66 3.76 3.92 4.23 4.36 4.37 4.55 4.63 5.10 5.12 5.16 5.23 5.46 5.63 7.05 7.07 7.42 8.45 8.52 8.90 9.03 9.13 9.61 9.64 9.74 9.87 10.09 10.11 10.29 10.54 11.11 11.13 14.55 14.81 15.50 15.54
This small supercell only interpolates most wave vectors, so imaginary modes in it are weak evidence of instability. They came out at q = (0, 0, 0.5), 0.77i THz; q = (0, 0, 0.333), 0.69i THz; q = (0, 0.333, 0.333), 0.49i THz; q = (0, 0.333, -0.333), 0.39i THz.
On the mesh, 0.4% of the modes came out below 0.3i THz. Imaginary modes count as real in what follows.
The zero-point energy is 37.9 meV/atom. The vibrational free energy is -19.2 meV/atom at 300 K and -324.6 at 900 K, with entropies of 4.07 and 7.22 k per atom.

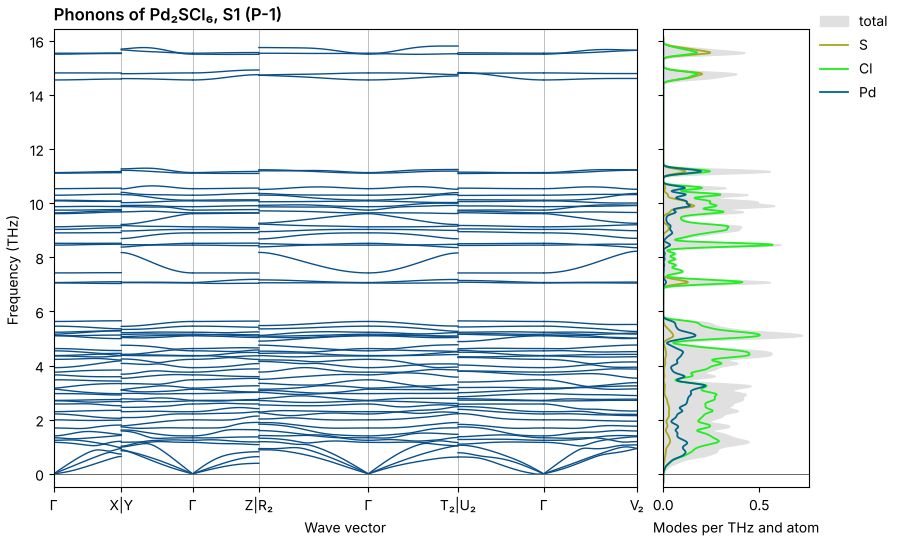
The phonon dispersion of S1, the lowest state, and its density of states by element, from finite displacements in a supercell of 288 atoms in the learned potential, with no splitting of longitudinal and transverse optical modes at Γ. No branch is imaginary. The search's smaller supercell had given 0.77i THz at q = (0, 0, 0.5), which this one doesn't bear out. The top tenth of the frequency range, which ends near 15.8 THz, is 56% S and 44% Cl by kinetic energy, and the lowest 15% of the modes are 64% Cl and 30% Pd.

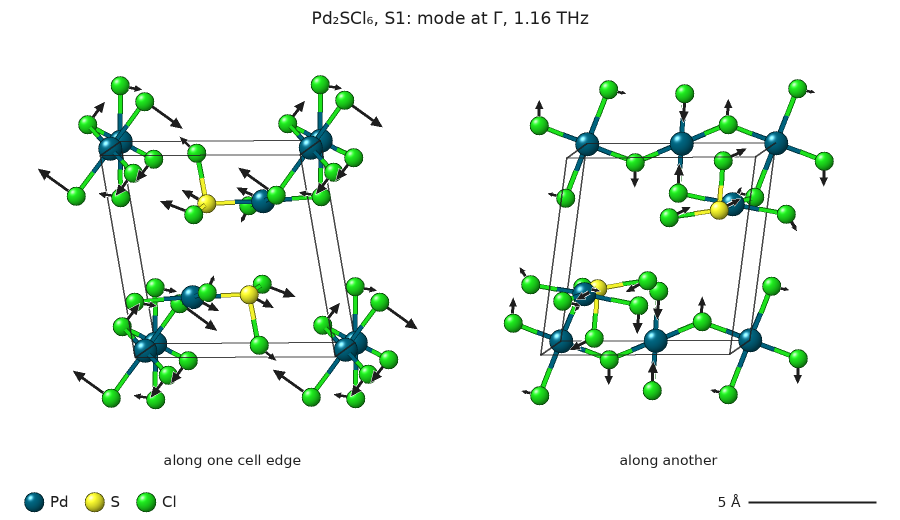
The lowest optical mode at Γ, in S1: 1.16 THz (39 cm⁻¹). By kinetic energy it is 70% Cl and 20% Pd. The arrows give the atoms' displacements, much enlarged and seen along two edges of the cell. Those under 15% of the largest are left out.

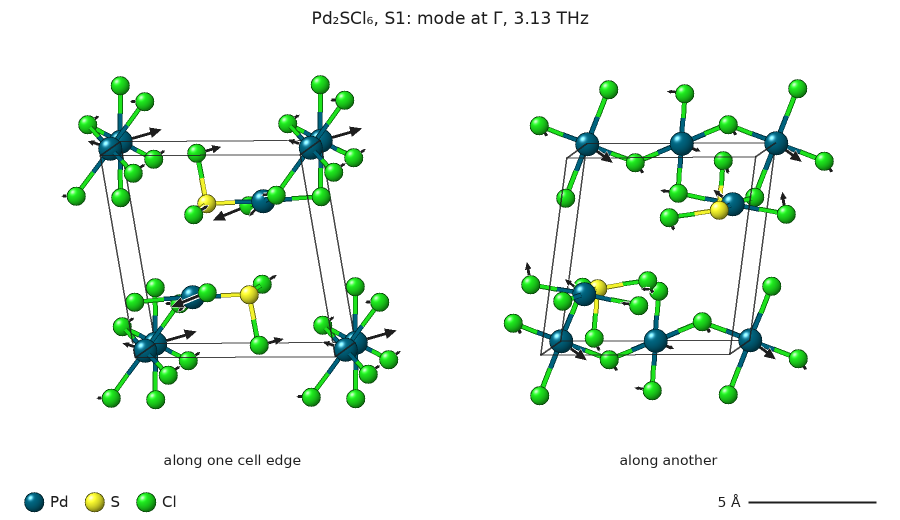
The mode at Γ in which Pd carries most of the motion, in S1: 3.13 THz (104 cm⁻¹). By kinetic energy it is 68% Pd and 32% Cl. The arrows give the atoms' displacements, much enlarged and seen along two edges of the cell. Those under 15% of the largest are left out.

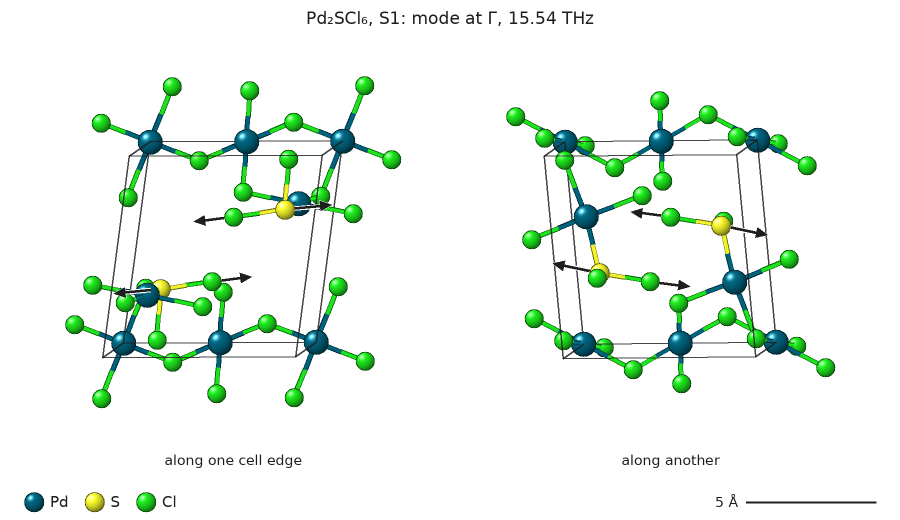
The highest mode at Γ, in S1: 15.54 THz (518 cm⁻¹). By kinetic energy it is 57% S and 42% Cl. The arrows give the atoms' displacements, much enlarged and seen along two edges of the cell. Those under 15% of the largest are left out.

## S2, at +1.1 meV/atom

Harmonic phonons, in a supercell of 36 atoms: the mean frequency is 6.04 THz and the highest 15.54 THz.
At Γ, in THz: 0.00 0.00 0.00 0.82 0.85 1.14 1.33 1.55 1.85 1.88 2.16 2.63 2.66 2.75 2.86 2.91 3.12 3.37 3.50 3.50 3.96 4.07 4.20 4.24 4.49 4.50 4.96 4.97 5.01 5.07 5.36 5.69 6.93 7.07 7.41 8.38 8.51 8.77 9.04 9.06 9.61 9.71 9.71 10.02 10.16 10.19 10.24 10.47 11.24 11.26 15.05 15.17 15.36 15.46
This small supercell only interpolates most wave vectors, so imaginary modes in it are weak evidence of instability. They came out at q = (0, 0, 0.5), 0.99i THz; q = (0, 0, 0.333), 0.88i THz; q = (0, 0.333, 0.333), 0.65i THz; q = (0, 0.333, 0), 0.60i THz.
On the mesh, 0.7% of the modes came out below 0.3i THz. Imaginary modes count as real in what follows.
The zero-point energy is 37.6 meV/atom. The vibrational free energy is -21.9 meV/atom at 300 K and -332.8 at 900 K, with entropies of 4.17 and 7.33 k per atom.

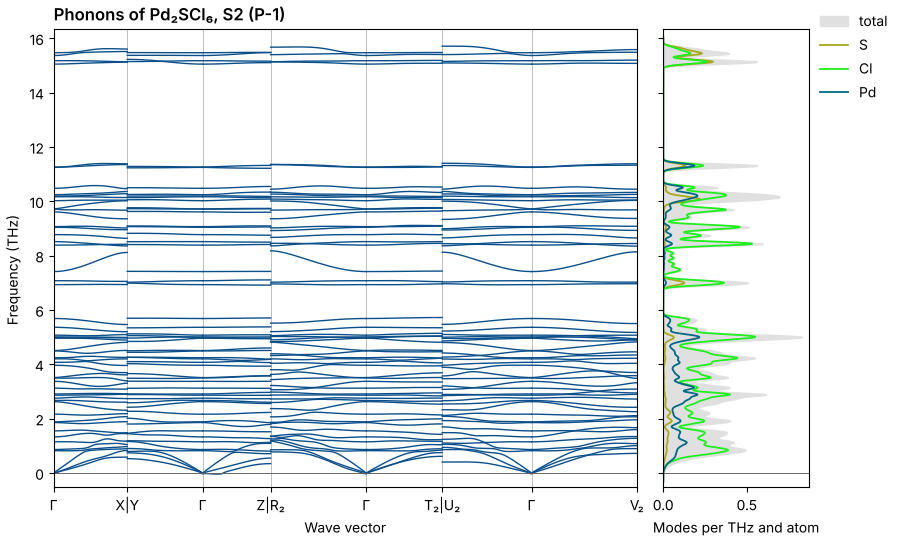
The phonon dispersion of S2, at +1.1 meV/atom, and its density of states by element, from finite displacements in a supercell of 576 atoms in the learned potential, with no splitting of longitudinal and transverse optical modes at Γ. No branch is imaginary by more than 0.1i THz. The search's smaller supercell had given 0.99i THz at q = (0, 0, 0.5), which this one doesn't bear out. The top tenth of the frequency range, which ends near 15.7 THz, is 56% S and 44% Cl by kinetic energy, and the lowest 15% of the modes are 67% Cl and 27% Pd.

## S3, at +4.9 meV/atom

Harmonic phonons, in a supercell of 108 atoms: the mean frequency is 6.06 THz and the highest 15.86 THz.
This small supercell only interpolates most wave vectors, so imaginary modes in it are weak evidence of instability. They came out at q = (0.5, 0, 0), 0.44i THz (its cell is too large to follow).
The zero-point energy is 37.6 meV/atom. The vibrational free energy is -21.2 meV/atom at 300 K and -330.9 at 900 K, with entropies of 4.15 and 7.30 k per atom.

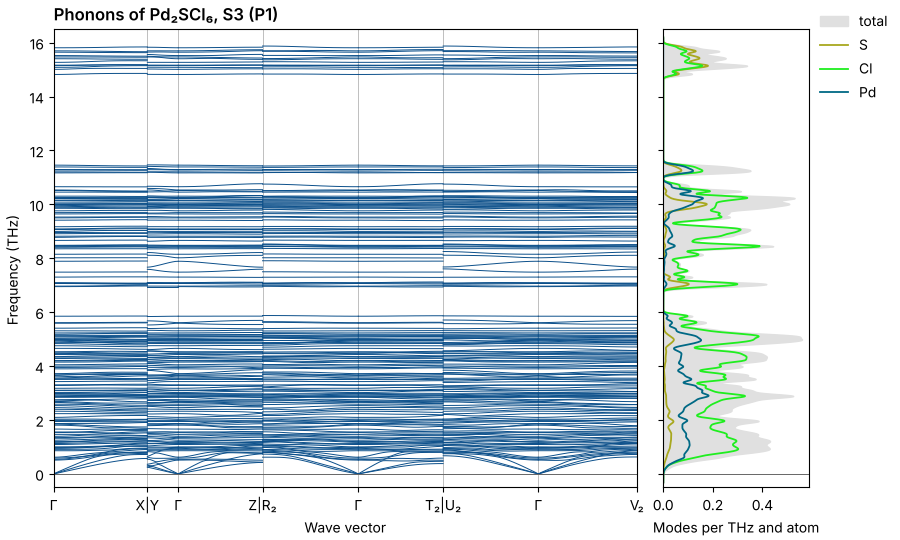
The phonon dispersion of S3, at +4.9 meV/atom, and its density of states by element, from finite displacements in a supercell of 864 atoms in the learned potential, with no splitting of longitudinal and transverse optical modes at Γ. No branch is imaginary. The search's smaller supercell had given 0.44i THz at q = (0.5, 0, 0), which this one doesn't bear out. The top tenth of the frequency range, which ends near 15.9 THz, is 56% S and 44% Cl by kinetic energy, and the lowest 15% of the modes are 66% Cl and 27% Pd.
